# Raman spectrum: Rb3Sb5Br28, polymorph S1

The nominal charges in Rb3Sb5Br28 are Rb +1, Sb +5 and Br -1.

## The Raman tensors

A vibration scatters light if it changes the polarisability. The modes are from r²SCAN+rVV10. Third-order perturbation theory in r²SCAN, in our DFT code, gives how a shift of each atom changes the cell's polarisability. It also gives an estimate of its own error.

It returned these slopes of the polarisability in Å², for a shift of each atom along each axis, and 0.344 Å² as its estimate of any one's error. They were then made to sum to zero over the atoms, and averaged over the symmetry.

| Atom | Shift | xx | yy | zz | yz | xz | xy |
| --- | --- | --- | --- | --- | --- | --- | --- |
| Br1 | x | 5.8390 | 10.2846 | 4.6194 | 0.8276 | -14.3445 | 13.9812 |
| Br1 | y | 47.0508 | 46.8718 | 46.5348 | -14.5399 | -7.5027 | -2.8249 |
| Br1 | z | -43.3218 | -35.2045 | -52.7327 | 22.4054 | 2.9942 | 0.4508 |
| Br2 | x | 8.6688 | 6.6438 | -0.4586 | 6.6610 | -4.7358 | -3.4688 |
| Br2 | y | -5.2246 | -12.1586 | -12.3911 | -13.2217 | 4.8415 | 8.2495 |
| Br2 | z | -8.8691 | -14.3557 | -36.2440 | -5.6593 | 0.6156 | 8.6574 |
| Br3 | x | -2.7453 | 5.8160 | -3.6747 | -2.1052 | -10.5594 | 16.9421 |
| Br3 | y | 51.8884 | 38.8212 | 25.4515 | -2.1406 | 7.6660 | 6.0189 |
| Br3 | z | -49.8840 | -29.2953 | -42.4941 | 7.0179 | -14.1293 | -1.7106 |
| Br4 | x | -28.9640 | -32.3387 | -46.2637 | 19.2078 | -1.2018 | 3.4195 |
| Br4 | y | 17.3859 | 29.4748 | 29.6172 | -8.2797 | 6.5935 | -5.6615 |
| Br4 | z | 17.1956 | 25.3752 | 41.9727 | -10.8250 | -2.1532 | 0.9634 |
| Br5 | x | -5.5819 | -13.0850 | -14.1772 | 7.2736 | 12.4332 | -4.9686 |
| Br5 | y | -29.1457 | -52.9333 | -48.4299 | 24.1154 | -2.3411 | -3.1565 |
| Br5 | z | 34.1104 | 30.2352 | 58.9766 | -22.7280 | -0.2127 | 0.4409 |
| Br6 | x | 45.8397 | 45.7859 | 47.9268 | -27.5353 | 4.2577 | -20.8529 |
| Br6 | y | -17.5762 | -26.3885 | -19.6977 | 7.9265 | -7.9137 | 5.4448 |
| Br6 | z | -14.9141 | -6.9899 | -28.9970 | -7.4696 | 11.8067 | -5.8322 |
| Br7 | x | -13.8413 | -11.8018 | -7.0092 | 6.5748 | 5.8264 | -6.4603 |
| Br7 | y | -3.9597 | -15.4569 | -6.1137 | 11.4944 | 3.6027 | -5.7811 |
| Br7 | z | 0.3864 | 9.5263 | 11.2910 | -11.7452 | -2.9245 | 2.6619 |
| Br8 | x | 39.3366 | 28.9038 | 33.0074 | -9.0979 | 1.6795 | -7.5840 |
| Br8 | y | 14.4735 | 29.0105 | 25.9698 | 5.4943 | -5.8293 | -4.7170 |
| Br8 | z | 26.6720 | 30.9302 | 39.3954 | 5.6197 | 4.0434 | -7.0267 |
| Br9 | x | 1.8846 | -5.9482 | 0.6216 | 1.1066 | 7.9971 | -8.5751 |
| Br9 | y | -49.7476 | -53.8020 | -30.9491 | 6.6859 | 1.0510 | 5.3354 |
| Br9 | z | 50.2620 | 34.1428 | 32.6543 | 0.5499 | 0.9524 | -7.0989 |
| Br10 | x | -5.1229 | -6.0811 | -13.9166 | 5.4618 | 3.7236 | 2.9774 |
| Br10 | y | 5.9351 | 6.5691 | -0.4783 | 8.3485 | -1.4539 | -2.9482 |
| Br10 | z | -7.7267 | 3.3728 | 29.7046 | -8.7472 | 0.7098 | 1.2133 |
| Br11 | x | -3.3925 | -7.5723 | 10.2910 | -2.4767 | 9.5558 | -8.5313 |
| Br11 | y | -34.1736 | -43.6682 | -26.8096 | 10.8886 | 0.2500 | -3.5222 |
| Br11 | z | 30.6226 | 20.7232 | 35.3841 | -11.4482 | 4.8778 | 2.6741 |
| Br12 | x | -28.5399 | -38.1687 | -43.5790 | 21.9428 | -14.5472 | -6.6678 |
| Br12 | y | -11.4859 | -41.4042 | -27.5263 | 17.8593 | -1.8172 | -7.3557 |
| Br12 | z | -21.4370 | -21.6239 | -33.6487 | 7.2213 | -13.3034 | -2.7519 |
| Br13 | x | 3.7140 | 4.3171 | 9.7538 | -2.6975 | -9.2380 | -0.0741 |
| Br13 | y | 21.7794 | 64.8155 | 75.8934 | -52.5670 | 8.6614 | -3.5062 |
| Br13 | z | -30.3752 | -52.9610 | -75.2077 | 47.0011 | -7.5366 | -0.2387 |
| Br14 | x | 37.9467 | 26.4901 | 26.5325 | -1.9877 | 14.6203 | 6.0907 |
| Br14 | y | 23.3332 | 23.0661 | 13.6995 | 9.2954 | 3.6047 | 10.6563 |
| Br14 | z | 16.0659 | 13.7719 | 23.4073 | 0.2723 | 7.1902 | -2.8229 |
| Br15 | x | -6.1370 | -4.3303 | -2.1545 | 2.0398 | 1.2210 | -6.7627 |
| Br15 | y | -11.1582 | -21.3251 | -5.2945 | -0.6174 | -0.3515 | -2.4583 |
| Br15 | z | 4.4974 | 1.0600 | 2.4145 | -1.5527 | 0.1054 | 2.5535 |
| Br16 | x | 45.7014 | 43.3242 | 25.0316 | -3.9492 | -10.3177 | -15.3449 |
| Br16 | y | -32.0711 | -31.5623 | -18.9069 | -4.7947 | 2.3612 | 17.5635 |
| Br16 | z | -21.3554 | -24.2661 | -29.3876 | 1.9172 | 6.0337 | -0.0596 |
| Br17 | x | -22.6888 | -14.2404 | -22.0321 | 11.7904 | -16.5308 | 4.3625 |
| Br17 | y | -7.1171 | -1.0649 | 5.8946 | -11.1031 | 2.6714 | -1.2255 |
| Br17 | z | -16.8013 | -12.7360 | -22.8557 | 8.8360 | -12.1281 | 4.4378 |
| Br18 | x | -22.7871 | -2.7731 | -1.6426 | 0.2172 | -1.4485 | 10.9740 |
| Br18 | y | 12.8489 | 12.0789 | 2.4343 | -0.1368 | -1.0375 | -3.9235 |
| Br18 | z | -7.0405 | 1.3041 | -5.8992 | 3.1338 | 0.7862 | 1.0962 |
| Br19 | x | 43.8530 | 12.4919 | 5.9638 | -4.5975 | 3.7703 | -0.5172 |
| Br19 | y | -4.6695 | -17.9063 | -13.1817 | 18.2841 | -4.7361 | 10.8114 |
| Br19 | z | 2.7027 | 13.1278 | 14.2598 | -11.3924 | 9.4662 | -2.4597 |
| Br20 | x | -36.5377 | -24.0261 | -20.8954 | 20.7994 | -22.7793 | 17.2809 |
| Br20 | y | 8.4602 | -0.3661 | 1.1622 | -1.2508 | 7.2070 | 1.8462 |
| Br20 | z | -29.9618 | -14.2729 | -11.9894 | 9.5020 | -13.9323 | 11.7756 |
| Br21 | x | 40.1142 | 30.4322 | 54.5625 | -15.8383 | 28.2853 | 7.5488 |
| Br21 | y | 19.3523 | 27.7502 | 25.5461 | -7.8440 | 6.6807 | 7.0962 |
| Br21 | z | 29.1853 | 22.0588 | 51.3973 | -10.1386 | 27.6037 | 0.7706 |
| Br22 | x | -35.4873 | -21.1998 | -26.1075 | 3.1277 | -8.2700 | -9.2059 |
| Br22 | y | -22.4714 | -37.1122 | -17.5284 | -2.6749 | -3.9063 | -13.6260 |
| Br22 | z | -27.1278 | -20.9215 | -28.0482 | -0.3230 | -13.5826 | 0.0206 |
| Br23 | x | 30.9480 | 34.3095 | 41.4368 | -19.7640 | 2.2519 | -6.4386 |
| Br23 | y | -12.3244 | -35.2335 | -27.5809 | 11.4102 | -8.5794 | 6.0586 |
| Br23 | z | -21.6876 | -27.0613 | -37.4077 | 8.0748 | 2.0904 | 2.2632 |
| Br24 | x | -31.0564 | -22.7527 | -22.5299 | 3.1477 | 8.0655 | 3.2897 |
| Br24 | y | 16.6669 | 17.0121 | 9.6752 | 5.0964 | 4.2485 | -7.6532 |
| Br24 | z | 13.6912 | 15.8240 | 23.3193 | -2.2734 | -5.6811 | 4.0058 |
| Br25 | x | -57.3232 | -35.0528 | -34.5626 | 0.2395 | 18.3598 | 20.6932 |
| Br25 | y | 36.6029 | 38.3656 | 11.0833 | 3.5576 | -6.4403 | -19.4297 |
| Br25 | z | 30.4185 | 23.3867 | 34.1698 | -5.4066 | -14.9806 | -2.7111 |
| Br26 | x | -93.1375 | -18.6439 | -17.7065 | 1.9509 | 23.7432 | -10.5495 |
| Br26 | y | -2.3141 | 12.5159 | 1.4395 | -6.5406 | -0.5453 | -0.6775 |
| Br26 | z | 4.8426 | -1.0977 | -1.5907 | 5.2728 | -3.2443 | 2.9276 |
| Br27 | x | -50.6376 | -42.2780 | -24.0821 | 0.3716 | -4.0948 | -9.5231 |
| Br27 | y | -34.4651 | -30.4998 | -18.6926 | -5.7635 | -0.8649 | -12.6597 |
| Br27 | z | -28.2918 | -25.6917 | -30.1180 | 1.1711 | -2.2232 | 7.2692 |
| Br28 | x | 93.2786 | 17.3676 | 15.7129 | -0.2140 | -10.4112 | 3.3322 |
| Br28 | y | 3.7267 | 8.4089 | -9.0779 | 6.9898 | 6.0971 | 18.5168 |
| Br28 | z | 5.0432 | 2.6990 | -10.1487 | -6.5780 | 9.5599 | 5.6047 |
| Rb1 | x | 1.6960 | 1.4515 | 1.9936 | -1.2269 | 2.3934 | -2.9446 |
| Rb1 | y | 5.1393 | 15.3901 | 8.6345 | -7.0040 | -1.1307 | -6.2567 |
| Rb1 | z | -2.5359 | -8.3346 | -10.0048 | 7.5217 | -2.9059 | 1.4253 |
| Rb2 | x | -0.8554 | -1.1254 | -2.2245 | 1.2227 | 0.4857 | -1.6123 |
| Rb2 | y | -3.0735 | -6.6900 | -7.3205 | 6.0672 | -0.5670 | 1.5156 |
| Rb2 | z | -0.9449 | -0.0868 | -2.3501 | -1.5681 | 1.5870 | 1.7838 |
| Rb3 | x | -0.8033 | 0.1085 | -0.3945 | -0.4251 | -2.0013 | 1.5703 |
| Rb3 | y | 6.8485 | 0.0230 | 3.8474 | -0.5219 | 1.8270 | -1.3110 |
| Rb3 | z | 0.5215 | 3.9802 | 5.3931 | -2.7735 | 3.8581 | 1.1382 |
| Sb1 | x | 7.7933 | 1.4527 | 0.2146 | 4.9430 | 3.3242 | -1.6446 |
| Sb1 | y | 4.2903 | -11.4861 | -5.7995 | 16.1136 | 14.2762 | 1.7472 |
| Sb1 | z | 1.9410 | -0.5416 | 4.4541 | -10.2920 | -2.0304 | 7.0884 |
| Sb2 | x | 29.7558 | 10.1366 | -0.3877 | -8.6667 | -3.3956 | 3.8769 |
| Sb2 | y | 4.9405 | 5.7477 | 17.8618 | 3.1963 | -6.7266 | 0.7538 |
| Sb2 | z | 14.2109 | 9.3606 | 40.3640 | 3.3747 | -3.8251 | -19.2773 |
| Sb3 | x | -17.6770 | -12.6755 | -14.8209 | 10.3359 | -16.5470 | 18.3306 |
| Sb3 | y | -28.6770 | 25.8064 | -4.0078 | -31.0990 | -16.3101 | -4.4548 |
| Sb3 | z | 41.5742 | 22.7604 | 12.0246 | 4.6025 | 13.8103 | -10.7548 |
| Sb4 | x | -6.3150 | 3.2870 | -1.3591 | -4.3088 | -5.9950 | 2.9727 |
| Sb4 | y | -7.0629 | 0.0862 | -11.2595 | 6.3320 | -4.7494 | 3.1131 |
| Sb4 | z | -1.2775 | 10.9755 | 3.8455 | -11.7706 | -2.4434 | -1.3276 |
| Sb5 | x | 33.2617 | 31.4908 | 42.3107 | -24.3507 | 4.4239 | -5.9165 |
| Sb5 | y | 15.9945 | 37.2440 | 6.3007 | -9.0561 | 1.1629 | 8.4217 |
| Sb5 | z | 9.6091 | 0.8255 | -5.3037 | -0.8027 | 9.1458 | -7.1504 |

Summing over the atoms with a mode's eigenvector, over the roots of the masses, gives its Raman tensor, in Å²/√amu. A degenerate mode has one for each partner.

| cm⁻¹ | Symmetry | xx | yy | zz | yz | xz | xy |
| --- | --- | --- | --- | --- | --- | --- | --- |
| 13.7 | A | -0.229 | 0.541 | 0.234 | -0.360 | 0.381 | 0.124 |
| 17.3 | A | 0.386 | -0.012 | -0.315 | 0.058 | 0.450 | -0.698 |
| 22.0 | A | 0.009 | 0.321 | -0.031 | 0.602 | 0.092 | -0.532 |
| 24.4 | A | 0.031 | -0.388 | -0.187 | 0.353 | 0.265 | 0.418 |
| 25.1 | A | -0.507 | 0.048 | 0.073 | -0.349 | -0.071 | -0.178 |
| 26.6 | A | 0.059 | 0.890 | 0.023 | -0.408 | -0.410 | 0.374 |
| 28.2 | A | 0.044 | -0.732 | -0.006 | 1.129 | -0.516 | 0.239 |
| 28.7 | A | -0.685 | 0.480 | -0.150 | -0.125 | -0.702 | -0.180 |
| 31.2 | A | -0.198 | -0.434 | -0.347 | 0.214 | 0.492 | -0.144 |
| 31.8 | A | 0.233 | -0.080 | 0.559 | -0.048 | -0.151 | 0.295 |
| 33.2 | A | -0.209 | -0.010 | -0.363 | 0.371 | 0.020 | 1.066 |
| 33.8 | A | -0.743 | -0.772 | -0.141 | 0.285 | 0.288 | 0.752 |
| 35.3 | A | 0.506 | -0.918 | -0.617 | 0.723 | 0.026 | -0.134 |
| 37.3 | A | 1.542 | -0.644 | -0.910 | 1.097 | -1.128 | 0.096 |
| 37.9 | A | -1.165 | -0.332 | 0.141 | -0.299 | -0.366 | 0.580 |
| 38.4 | A | -0.125 | 0.855 | 0.942 | -0.081 | -0.105 | 0.474 |
| 39.8 | A | -0.041 | 0.339 | -0.099 | -0.613 | 0.006 | -0.233 |
| 40.9 | A | 0.653 | -0.108 | -0.196 | 1.188 | -0.495 | -0.520 |
| 41.7 | A | -0.270 | -0.448 | 0.454 | 0.000 | -0.109 | -0.131 |
| 42.4 | A | 1.424 | 0.922 | 0.481 | 0.223 | -0.462 | -0.152 |
| 43.7 | A | -0.609 | -0.208 | 0.611 | -0.603 | 0.201 | -0.471 |
| 45.4 | A | -0.028 | -0.809 | -0.976 | 1.136 | -0.246 | 0.347 |
| 46.2 | A | 0.718 | -1.170 | -1.520 | 0.776 | -0.353 | 1.248 |
| 46.7 | A | 1.014 | 0.540 | -1.296 | 0.424 | 0.171 | 0.276 |
| 47.7 | A | 1.156 | 0.462 | 0.164 | -0.172 | -0.948 | -0.377 |
| 48.0 | A | 0.184 | 1.236 | 0.343 | -0.280 | -0.455 | -0.092 |
| 49.8 | A | -0.130 | 0.137 | -0.409 | -0.173 | -0.174 | -0.137 |
| 50.7 | A | 0.180 | -0.738 | -0.260 | 0.683 | 0.184 | 0.483 |
| 51.3 | A | -0.849 | 0.779 | -0.467 | -0.205 | -0.410 | 0.692 |
| 51.9 | A | -0.596 | -0.281 | -0.968 | 0.673 | -0.403 | 0.389 |
| 54.4 | A | -0.410 | 0.507 | 1.058 | -0.538 | 0.000 | -0.625 |
| 55.2 | A | 0.029 | 0.216 | 0.309 | -0.520 | 0.218 | -0.139 |
| 55.5 | A | 0.158 | -0.999 | -0.105 | 1.247 | -0.146 | 0.367 |
| 56.2 | A | 0.114 | -0.255 | 0.037 | 0.177 | 0.365 | -0.111 |
| 57.7 | A | 0.493 | -0.785 | 0.198 | 0.753 | -0.673 | -0.337 |
| 58.7 | A | -0.028 | 1.212 | 0.268 | -0.506 | 0.258 | 0.221 |
| 60.4 | A | 0.167 | -0.463 | -0.788 | 0.192 | -0.286 | -0.240 |
| 60.9 | A | -0.813 | -0.628 | 1.376 | -0.441 | -1.121 | -1.113 |
| 62.0 | A | 0.103 | -0.021 | 0.969 | -0.181 | -0.379 | -0.823 |
| 62.8 | A | 1.206 | 0.744 | 0.434 | 0.156 | 0.555 | 0.000 |
| 66.0 | A | 0.763 | 0.729 | 0.050 | 0.427 | -0.145 | 0.815 |
| 69.0 | A | -1.456 | -1.389 | -0.862 | 0.527 | 0.437 | 0.044 |
| 72.6 | A | 0.137 | 0.390 | -0.146 | 0.094 | 0.094 | 0.486 |
| 74.5 | A | 0.257 | -0.227 | 0.596 | 0.316 | 0.120 | 0.399 |
| 75.0 | A | -0.703 | -0.828 | -0.137 | 0.671 | -0.776 | 0.276 |
| 75.5 | A | -0.834 | -1.139 | -0.740 | 1.316 | -0.479 | 0.112 |
| 76.8 | A | -0.405 | -0.139 | -0.465 | 0.105 | -0.017 | 0.298 |
| 78.6 | A | -0.870 | -0.832 | 1.058 | -1.643 | 0.425 | -0.153 |
| 79.7 | A | -0.731 | -0.399 | 0.066 | 0.104 | 0.107 | 0.372 |
| 81.3 | A | 0.866 | 1.137 | -0.938 | 0.425 | 0.015 | -0.536 |
| 82.6 | A | -0.931 | 0.394 | 0.511 | -0.841 | -0.037 | 0.179 |
| 84.9 | A | -0.025 | 0.121 | 0.169 | -0.207 | 0.606 | -0.440 |
| 85.5 | A | -1.331 | 0.242 | -0.176 | -0.496 | 0.243 | 0.378 |
| 87.4 | A | 0.891 | 1.128 | 0.356 | -0.375 | 1.032 | -0.359 |
| 89.0 | A | -0.328 | -0.608 | -0.630 | 0.620 | -0.481 | 0.737 |
| 90.4 | A | -0.487 | -0.923 | -0.117 | -0.413 | -0.098 | 0.444 |
| 92.7 | A | -0.454 | -0.694 | 0.575 | -0.193 | 0.197 | 0.858 |
| 95.0 | A | -0.600 | -0.442 | 0.546 | 0.076 | 0.276 | 0.198 |
| 96.1 | A | 1.712 | 1.648 | 1.639 | -1.068 | -0.627 | -0.716 |
| 100.4 | A | 0.724 | -0.681 | -0.324 | -0.032 | 0.459 | -0.051 |
| 100.9 | A | 1.002 | -1.197 | 1.315 | -0.746 | 1.052 | -0.302 |
| 101.5 | A | 0.424 | -0.490 | 0.029 | -0.318 | 0.642 | 0.140 |
| 103.1 | A | 0.221 | 0.420 | -0.165 | 0.026 | 2.109 | -2.590 |
| 104.4 | A | -0.872 | -2.969 | 3.185 | -0.596 | 0.256 | -0.494 |
| 105.0 | A | -1.498 | -1.569 | -1.177 | 1.131 | 1.774 | -1.221 |
| 107.1 | A | 1.632 | 0.384 | 0.333 | -0.441 | 0.178 | -0.765 |
| 107.6 | A | -0.567 | 1.601 | 0.698 | -0.289 | -1.752 | 2.065 |
| 108.3 | A | -0.494 | 2.511 | -2.537 | -0.471 | -0.558 | 0.241 |
| 109.6 | A | -2.336 | -1.499 | -1.751 | 0.940 | -0.394 | -0.012 |
| 110.5 | A | -1.238 | 1.103 | -0.337 | 0.209 | 1.169 | -1.758 |
| 112.5 | A | 1.238 | -0.836 | -1.010 | 1.302 | -0.033 | -0.822 |
| 114.6 | A | -1.762 | 0.795 | 0.972 | 1.028 | -0.203 | 0.681 |
| 115.8 | A | 0.866 | 1.366 | 0.872 | 0.656 | 0.944 | 0.864 |
| 117.9 | A | -0.846 | -1.830 | -1.980 | 2.901 | -1.091 | 1.797 |
| 119.4 | A | -0.233 | -0.196 | -0.033 | -0.350 | -0.688 | 0.885 |
| 120.1 | A | -1.533 | -0.599 | -2.157 | 0.624 | 0.097 | 0.238 |
| 120.8 | A | -0.532 | 0.277 | 0.823 | -0.415 | 0.306 | -0.645 |
| 123.0 | A | -2.032 | -1.283 | -0.812 | 0.728 | 1.232 | -1.355 |
| 126.0 | A | 1.886 | 1.038 | 0.720 | -1.472 | 1.019 | -0.951 |
| 160.8 | A | 3.607 | 2.883 | 2.710 | -2.067 | 0.227 | 0.192 |
| 162.2 | A | -1.519 | -0.834 | -1.269 | 0.258 | -3.742 | -2.510 |
| 166.7 | A | 1.597 | 2.552 | 3.416 | -2.666 | -0.445 | 0.161 |
| 167.0 | A | -4.229 | -2.569 | -3.963 | 1.330 | -0.525 | 1.148 |
| 168.2 | A | -4.338 | -3.496 | -4.463 | 0.618 | -1.487 | -0.202 |
| 170.6 | A | 0.625 | -0.055 | -0.474 | -0.382 | -1.950 | -2.242 |
| 178.0 | A | 1.499 | -4.415 | -8.689 | 7.152 | -3.346 | -1.716 |
| 179.7 | A | -18.082 | -20.035 | -20.847 | 6.346 | 0.305 | 2.498 |
| 185.0 | A | -16.313 | -14.017 | -14.303 | 1.657 | -2.461 | -0.487 |
| 211.8 | A | -0.684 | 1.135 | -3.035 | -1.444 | 1.409 | -0.392 |
| 213.4 | A | 0.909 | -0.052 | 2.309 | 0.968 | 2.413 | -2.560 |
| 215.2 | A | -3.555 | -2.183 | -1.463 | 2.793 | 0.704 | -0.064 |
| 217.9 | A | 1.182 | -1.493 | 0.840 | -1.085 | 2.183 | 0.031 |
| 220.1 | A | -0.851 | 0.855 | 0.204 | 1.283 | 0.124 | 0.533 |
| 221.7 | A | -0.537 | -0.795 | 1.500 | -1.603 | -0.746 | -0.126 |
| 224.7 | A | -1.405 | -0.822 | 0.949 | 1.590 | -0.918 | -0.896 |
| 224.7 | A | 1.763 | 1.135 | 0.254 | -0.300 | 0.555 | -0.534 |
| 227.1 | A | 5.010 | 1.472 | 1.596 | -0.224 | -0.063 | -0.034 |
| 230.2 | A | 1.759 | 2.409 | 1.915 | -0.929 | -0.025 | 0.967 |
| 233.9 | A | -1.412 | -0.456 | -0.659 | -0.181 | -0.788 | -0.235 |
| 235.7 | A | -5.155 | -5.020 | -6.490 | 1.817 | -0.043 | 1.153 |
| 238.2 | A | 1.925 | -1.427 | 0.518 | 1.862 | 1.952 | -0.752 |
| 240.9 | A | 0.330 | 2.808 | 3.949 | -2.410 | -0.188 | -1.532 |
| 244.2 | A | -1.710 | -1.102 | -1.837 | 0.862 | -1.900 | -1.052 |
| 262.1 | A | 11.801 | 0.918 | 0.206 | 1.404 | -2.440 | 1.211 |
| 265.6 | A | -8.039 | -3.069 | -2.310 | 1.938 | -1.968 | 1.121 |

## The lines of a powder

A powder sees only a tensor's mean a and its anisotropy γ, summed in squares over any partners. The activity, here for each primitive cell, is 45a² + 7γ², and the depolarisation ratio is 3γ²/(45a² + 4γ²), which is 0.75 unless the mode keeps the whole symmetry. For the strongest line, at 180 cm⁻¹ (A), a² = 386.2943 and γ² = 145.8687 Å⁴/amu, so 45a² + 7γ² = 18404.32. A line's area is the activity times (ν₀ − ν)⁴ (n + 1)/ν, where ν₀ is the laser's 18,797 cm⁻¹ and n is the mode's occupation, here 0.731 at 300 K. These modes include polar ones. Light that is sent straight back makes a wave along its own path, whose field mixes those modes and moves some of their scattering to other frequencies. So the waves were found for 300 directions, and each one's scattering was shared among the modes that it is made of, with a weight of 1/(1 + (Δ/15 cm⁻¹)⁴) for its distance Δ from each. That usually lowers a polar line's activity, and mixing can raise it. The depolarisation ratios are those of the plain tensors. For this line the activity that is seen becomes 18536.17. As the share of the light that is sent straight back, this line's is 10105 × 10⁻⁹ per cm and steradian.

| cm⁻¹ | Symmetry | a² | γ² | Activity (Å⁴/amu) | Activity seen | Depolarisation | Area (strongest = 100) | Kinetic energy and motion |
| --- | --- | --- | --- | --- | --- | --- | --- | --- |
| 13.7 | A | 0.0330 | 1.32 | 10.7 | 10.8 | 0.59 | 7.2 | Br 72%, Sb 25% |
| 17.3 | A | 0.0004 | 2.45 | 17.2 | 17.3 | 0.75 | 7.3 | Br 73%, Sb 22% |
| 22.0 | A | 0.0099 | 2.07 | 14.9 | 14.7 | 0.71 | 3.9 | Br 79% |
| 24.4 | A | 0.0328 | 1.24 | 10.2 | 10.7 | 0.58 | 2.3 | Br 79% |
| 25.1 | A | 0.0165 | 0.799 | 6.34 | 6.00 | 0.61 | 1.2 | Br 66%, Sb 20% |
| 26.6 | A | 0.105 | 2.14 | 19.7 | 20.0 | 0.48 | 3.6 | Br 82% |
| 28.2 | A | 0.0537 | 5.36 | 39.9 | 38.9 | 0.67 | 6.3 | Br 68%, Rb 16%, Sb 15% |
| 28.7 | A | 0.0139 | 2.64 | 19.1 | 20.7 | 0.71 | 3.2 | Br 78% |
| 31.2 | A | 0.106 | 0.969 | 11.6 | 10.2 | 0.34 | 1.4 | Br 86% |
| 31.8 | A | 0.0563 | 0.643 | 7.04 | 7.81 | 0.38 | 1.0 | Br 71%, Sb 21% |
| 33.2 | A | 0.0377 | 3.92 | 29.1 | 31.2 | 0.68 | 3.7 | Br 74%, Sb 15% |
| 33.8 | A | 0.305 | 2.57 | 31.7 | 27.9 | 0.32 | 3.2 | Br 78%, Sb 17% |
| 35.3 | A | 0.118 | 3.31 | 28.5 | 30.7 | 0.54 | 3.2 | Br 79% |
| 37.3 | A | 0 | 12.9 | 90.2 | 87.9 | 0.75 | 8.3 | Br 80% |
| 37.9 | A | 0.205 | 2.99 | 30.1 | 30.6 | 0.42 | 2.8 | Br 83% |
| 38.4 | A | 0.310 | 1.78 | 26.4 | 25.2 | 0.25 | 2.3 | Br 85% |
| 39.8 | A | 0.0044 | 1.46 | 10.4 | 10.9 | 0.73 | 0.9 | Br 78% |
| 40.9 | A | 0.0136 | 6.44 | 45.7 | 49.8 | 0.73 | 3.9 | Br 82% |
| 41.7 | A | 0.0077 | 0.771 | 5.75 | 10.6 | 0.67 | 0.8 | Br 83% |
| 42.4 | A | 0.888 | 1.53 | 50.6 | 48.9 | 0.10 | 3.6 | Br 82% |
| 43.7 | A | 0.0048 | 3.04 | 21.5 | 18.1 | 0.74 | 1.3 | Br 80% |
| 45.4 | A | 0.365 | 5.18 | 52.7 | 48.8 | 0.42 | 3.2 | Br 87% |
| 46.2 | A | 0.432 | 11.2 | 97.8 | 94.0 | 0.52 | 5.9 | Br 84% |
| 46.7 | A | 0.0074 | 5.32 | 37.6 | 37.1 | 0.74 | 2.3 | Br 81% |
| 47.7 | A | 0.353 | 3.99 | 43.8 | 43.8 | 0.38 | 2.6 | Br 74%, Rb 22% |
| 48.0 | A | 0.345 | 1.85 | 28.5 | 27.3 | 0.24 | 1.6 | Br 81% |
| 49.8 | A | 0.0179 | 0.461 | 4.03 | 6.56 | 0.52 | 0.4 | Br 75%, Rb 21% |
| 50.7 | A | 0.0743 | 2.83 | 23.2 | 24.6 | 0.58 | 1.3 | Br 78% |
| 51.3 | A | 0.0321 | 4.24 | 31.2 | 30.7 | 0.69 | 1.6 | Br 72%, Rb 23% |
| 51.9 | A | 0.378 | 2.65 | 35.6 | 39.9 | 0.29 | 2.0 | Br 52%, Rb 41% |
| 54.4 | A | 0.148 | 3.69 | 32.5 | 27.6 | 0.52 | 1.3 | Br 51%, Rb 45% |
| 55.2 | A | 0.0341 | 1.07 | 9.05 | 9.35 | 0.55 | 0.4 | Br 69%, Rb 21% |
| 55.5 | A | 0.0996 | 6.23 | 48.1 | 39.7 | 0.64 | 1.8 | Rb 54%, Br 39% |
| 56.2 | A | 0.0012 | 0.645 | 4.57 | 11.6 | 0.73 | 0.5 | Br 69%, Rb 25% |
| 57.7 | A | 0.0010 | 4.74 | 33.2 | 39.5 | 0.75 | 1.6 | Br 62%, Rb 31% |
| 58.7 | A | 0.234 | 2.38 | 27.2 | 19.8 | 0.36 | 0.8 | Br 59%, Rb 28% |
| 60.4 | A | 0.131 | 1.23 | 14.5 | 20.3 | 0.34 | 0.8 | Rb 50%, Br 46% |
| 60.9 | A | 0.0005 | 12.5 | 87.5 | 88.5 | 0.75 | 3.3 | Br 75%, Rb 18% |
| 62.0 | A | 0.123 | 3.43 | 29.6 | 30.6 | 0.53 | 1.1 | Br 67%, Rb 29% |
| 62.8 | A | 0.631 | 1.45 | 38.6 | 27.7 | 0.13 | 1.0 | Br 59%, Rb 36% |
| 66.0 | A | 0.264 | 3.09 | 33.5 | 27.9 | 0.38 | 0.9 | Br 65%, Rb 29% |
| 69.0 | A | 1.53 | 1.73 | 80.8 | 80.6 | 0.07 | 2.4 | Br 68%, Rb 30% |
| 72.6 | A | 0.0161 | 0.975 | 7.55 | 7.63 | 0.63 | 0.2 | Br 93% |
| 74.5 | A | 0.0435 | 1.33 | 11.3 | 11.7 | 0.55 | 0.3 | Br 87% |
| 75.0 | A | 0.309 | 3.79 | 40.4 | 35.6 | 0.39 | 0.9 | Br 83%, Rb 16% |
| 75.5 | A | 0.818 | 6.05 | 79.2 | 82.9 | 0.30 | 2.1 | Br 81%, Rb 18% |
| 76.8 | A | 0.113 | 0.391 | 7.82 | 8.77 | 0.18 | 0.2 | Br 97% |
| 78.6 | A | 0.0462 | 12.4 | 88.6 | 88.8 | 0.72 | 2.1 | Br 91% |
| 79.7 | A | 0.126 | 0.963 | 12.4 | 13.1 | 0.30 | 0.3 | Br 97% |
| 81.3 | A | 0.126 | 5.22 | 42.2 | 41.6 | 0.59 | 0.9 | Br 89% |
| 82.6 | A | 0.0001 | 4.15 | 29.0 | 29.7 | 0.75 | 0.6 | Br 91% |
| 84.9 | A | 0.0078 | 1.84 | 13.3 | 13.3 | 0.72 | 0.3 | Br 90% |
| 85.5 | A | 0.178 | 3.33 | 31.3 | 30.6 | 0.47 | 0.6 | Br 85% |
| 87.4 | A | 0.626 | 4.47 | 59.5 | 61.4 | 0.29 | 1.2 | Br 94% |
| 89.0 | A | 0.272 | 3.56 | 37.2 | 33.1 | 0.40 | 0.6 | Br 86% |
| 90.4 | A | 0.259 | 1.62 | 23.0 | 22.9 | 0.27 | 0.4 | Br 88% |
| 92.7 | A | 0.0365 | 3.80 | 28.3 | 28.3 | 0.68 | 0.5 | Br 90% |
| 95.0 | A | 0.0274 | 1.52 | 11.9 | 15.1 | 0.62 | 0.2 | Br 94% |
| 96.1 | A | 2.78 | 6.15 | 168 | 163 | 0.12 | 2.6 | Br 92% |
| 100.4 | A | 0.0088 | 2.24 | 16.1 | 16.3 | 0.72 | 0.2 | Br 97% |
| 100.9 | A | 0.139 | 10.9 | 82.5 | 83.8 | 0.66 | 1.2 | Br 97% |
| 101.5 | A | 0.0001 | 2.23 | 15.6 | 16.5 | 0.75 | 0.2 | Br 83%, Sb 16% |
| 103.1 | A | 0.0252 | 33.7 | 237 | 244 | 0.74 | 3.4 | Br 96% |
| 104.4 | A | 0.0478 | 31.4 | 222 | 221 | 0.74 | 3.1 | Br 95% |
| 105.0 | A | 2.00 | 17.9 | 215 | 219 | 0.33 | 3.0 | Br 90% |
| 107.1 | A | 0.613 | 4.05 | 56.0 | 65.5 | 0.28 | 0.9 | Br 80%, Sb 20% |
| 107.6 | A | 0.333 | 25.8 | 196 | 193 | 0.65 | 2.5 | Br 90% |
| 108.3 | A | 0.0301 | 21.1 | 149 | 142 | 0.74 | 1.8 | Br 95% |
| 109.6 | A | 3.47 | 3.67 | 182 | 181 | 0.06 | 2.3 | Br 86% |
| 110.5 | A | 0.0248 | 17.7 | 125 | 125 | 0.74 | 1.6 | Br 91% |
| 112.5 | A | 0.0411 | 11.8 | 84.5 | 81.9 | 0.72 | 1.0 | Br 86% |
| 114.6 | A | 0 | 11.7 | 82.0 | 78.6 | 0.75 | 0.9 | Br 84% |
| 115.8 | A | 1.07 | 6.45 | 93.3 | 97.8 | 0.26 | 1.1 | Br 80%, Sb 18% |
| 117.9 | A | 2.41 | 39.6 | 386 | 325 | 0.45 | 3.6 | Br 82%, Sb 17% |
| 119.4 | A | 0.0237 | 4.17 | 30.2 | 46.9 | 0.70 | 0.5 | Br 81%, Sb 18% |
| 120.1 | A | 2.04 | 3.21 | 114 | 131 | 0.09 | 1.4 | Br 84% |
| 120.8 | A | 0.0359 | 3.44 | 25.7 | 71.8 | 0.67 | 0.8 | Br 81%, Sb 18% |
| 123.0 | A | 1.89 | 12.8 | 175 | 152 | 0.28 | 1.6 | Br 81%, Sb 19% |
| 126.0 | A | 1.48 | 13.4 | 160 | 146 | 0.34 | 1.5 | Br 88% |
| 160.8 | A | 9.40 | 13.8 | 520 | 537 | 0.09 | 3.5 | Br 98% |
| 162.2 | A | 1.46 | 61.5 | 496 | 500 | 0.59 | 3.2 | Br 99% |
| 166.7 | A | 6.36 | 24.5 | 458 | 456 | 0.19 | 2.8 | Br 99% |
| 167.0 | A | 12.9 | 12.5 | 666 | 683 | 0.06 | 4.2 | Br 99% |
| 168.2 | A | 16.8 | 8.73 | 817 | 779 | 0.03 | 4.7 | Br 99% |
| 170.6 | A | 0.0010 | 27.8 | 195 | 185 | 0.75 | 1.1 | Br 99% |
| 178.0 | A | 15.0 | 274 | 2594 | 2528 | 0.46 | 13.9 | Br 99% |
| 179.7 | A | 386 | 146 | 18404 | 18536 | 0.02 | 100.0 | Br 100% |
| 185.0 | A | 221 | 31.8 | 10183 | 10139 | 0.01 | 52.1 | Br 99% |
| 211.8 | A | 0.742 | 25.8 | 214 | 231 | 0.57 | 1.0 | Br 54%, Sb 45% |
| 213.4 | A | 1.11 | 44.2 | 359 | 319 | 0.58 | 1.3 | Br 56%, Sb 44% |
| 215.2 | A | 5.76 | 28.3 | 457 | 354 | 0.23 | 1.4 | Br 53%, Sb 47% |
| 217.9 | A | 0.0311 | 24.2 | 171 | 178 | 0.74 | 0.7 | Br 54%, Sb 46% |
| 220.1 | A | 0.0048 | 8.05 | 56.6 | 116 | 0.74 | 0.4 | Br 50%, Sb 50% |
| 221.7 | A | 0.0031 | 14.2 | 99.3 | 127 | 0.75 | 0.5 | Br 56%, Sb 44% |
| 224.7 | A | 0.181 | 17.0 | 127 | 174 | 0.67 | 0.7 | Sb 52%, Br 48% |
| 224.7 | A | 1.10 | 3.77 | 76.1 | 181 | 0.17 | 0.7 | Sb 51%, Br 48% |
| 227.1 | A | 7.25 | 12.3 | 412 | 385 | 0.10 | 1.4 | Sb 54%, Br 46% |
| 230.2 | A | 4.11 | 5.74 | 225 | 275 | 0.08 | 1.0 | Sb 50%, Br 50% |
| 233.9 | A | 0.710 | 2.89 | 52.2 | 353 | 0.20 | 1.2 | Sb 53%, Br 47% |
| 235.7 | A | 30.9 | 15.9 | 1500 | 774 | 0.03 | 2.7 | Br 57%, Sb 43% |
| 238.2 | A | 0.115 | 32.0 | 229 | 437 | 0.72 | 1.5 | Sb 51%, Br 49% |
| 240.9 | A | 5.58 | 34.9 | 495 | 463 | 0.27 | 1.5 | Sb 50%, Br 49% |
| 244.2 | A | 2.40 | 16.8 | 226 | 224 | 0.29 | 0.7 | Br 59%, Sb 41% |
| 262.1 | A | 18.6 | 155 | 1919 | 1900 | 0.32 | 5.6 | Br 94%; stretches Br–Br |
| 265.6 | A | 20.0 | 55.7 | 1290 | 1255 | 0.15 | 3.6 | Br 94%; stretches Br–Br |

The Raman tensors are static ones, which hold for a laser well below the crystal's electronic transitions. On its k-mesh, r²SCAN+rVV10 gives a gap of 0.88 eV and a smallest direct gap of 0.99 eV. The r²SCAN run for the field gives a gap of 0.91 eV on its own mesh. The laser's 2.33 eV is above every gap calculated here, so the crystal is likely to absorb the light and scatter it resonantly.

These gaps are only a guide to where absorption starts, since semilocal functionals tend to make gaps too small, a k-mesh can miss the band edges, and excitons are left out. The modes' frequencies and symmetries don't depend on the laser, but the strengths are those of scattering far from resonance, and a spectrum measured with this laser may have different ones.

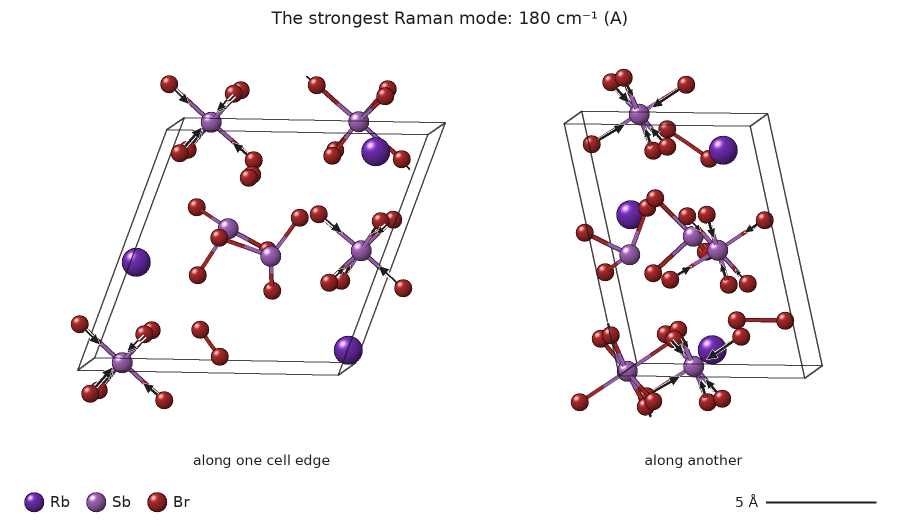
The strongest Raman mode of polymorph S1 of Rb3Sb5Br28, at 180 cm⁻¹ (A). Its kinetic energy and motion: Br 100%. The arrows give the atoms' displacements, much enlarged and seen along two edges of the cell. Those under 15% of the largest are left out.

With each line a Lorentzian of 6 cm⁻¹, an assumed width, the spectrum's peaks are as follows, in % of the tallest.

| cm⁻¹ | Height |
| --- | --- |
| 17 | 11.4 |
| 28 | 17.0 |
| 38 | 20.9 |
| 46 | 18.6 |
| 60 | 8.9 |
| 68 | 5.2 |
| 76 | 5.7 |
| 87 | 4.1 |
| 105 | 11.8 |
| 118 | 7.6 |
| 168 | 17.5 |
| 180 | 100.0 |
| 214 | 4.4 |
| 226 | 3.8 |
| 236 | 5.0 |
| 262 | 6.2 |

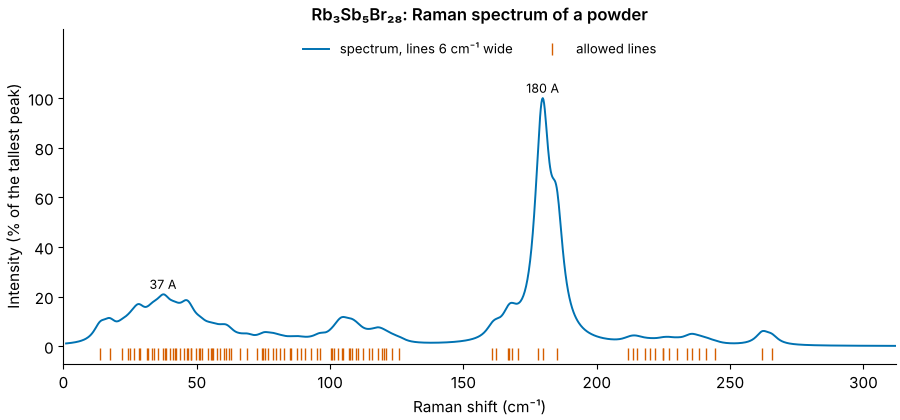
The Stokes Raman spectrum of a powder of polymorph S1 of Rb3Sb5Br28, for a laser at 532 nm and 300 K, with resonance left out, with an assumed width of 6 cm⁻¹. The ticks mark every real line that symmetry allows.

## Error bars

The program's estimate of 0.344 Å² is 0% of the largest slope, 93.3 Å². An area goes as a slope's square, so the strongest lines' areas are within about 1%, and weak lines' less well.

The error bars are numerical, and rounded up. They leave out the functional's own error, which is usually the larger, and all effects of temperature.

```
Our DFT code, r²SCAN, the Raman tensors by third-order perturbation theory: 36 atoms (P1 at rest), 3×2×2 k-points, 500 eV, 58 s on one NVIDIA H100 GPU
```

## Limits

The polarisability is the static one. Widths are assumed, and overtones and longitudinal lines are left out.
